# Inelastic neutron scattering: Ba3Ta4Ga13, polymorph F2

Ba3Ta4Ga13 is treated as an alloy, with no charges.

The phonons here are calculated in the learned interatomic potential that was used for the structure search.

A neutron that creates a phonon loses that phonon's energy, so the scattering at each momentum transfer Q maps the spectrum. For one mode of angular frequency ω and eigenvector e, the strength is |Σ b·exp(−Q·U·Q/2)·(Q·e)/√m|²·(n + 1)·ħ/(2ω). Σ runs over the primitive cell's N atoms, b is the natural element's coherent scattering length in pymatgen's table, U the atom's mean square displacement, m its mass and n the mode's occupation. The dynamical matrix is taken at Q with the atoms' positions in its phases, so e already holds the phase factor through which the atoms interfere. S(Q, E) is the sum of the strengths in an energy bin, averaged over the directions of Q, and divided by N and by the bin's width. Modes under 0.1 THz are left out.

Polymorph F2's values are those of ordering F2-1 (Pm, 40 atoms) alone. It stands for 99% of the weight at 300 K, which is its own and that of any other orderings that weren't calculated and are assigned to it. It is periodic, so disorder among the sites isn't included.

## Polymorph F2

The phonons are the learned potential's, from a supercell of 1880 atoms. In each of 40 shells of Q, 0.25 1/Å thick, 100 vectors were drawn at random. The table gives S(Q, E) in thousandths of fm² per meV and atom, averaged over ranges of Q in 1/Å. Empty rows are skipped. Below the optical modes the scattering comes from few of the vectors, and is the least sure. Warming fills the low modes, but its thermal factor also weakens every one-phonon line, so the warm spectrum can lie under the cold one at high energies.

| Energy (meV) | 20 K, Q 0 to 2 | 20 K, Q 2 to 4 | 20 K, Q 4 to 6 | 20 K, Q 6 to 8 | 20 K, Q 8 to 10 | 300 K, Q 2 to 10 |
| --- | --- | --- | --- | --- | --- | --- |
| 0.0 to 0.9 | 0.0 | 1.2 | 5.0 | 22.9 | 5.6 | 80.1 |
| 0.9 to 1.7 | 0.2 | 3.7 | 10.0 | 54.9 | 56.9 | 209.3 |
| 1.7 to 2.6 | 0.2 | 11.4 | 23.3 | 45.4 | 79.7 | 229.4 |
| 2.6 to 3.4 | 0.4 | 11.8 | 40.2 | 61.4 | 97.8 | 251.7 |
| 3.4 to 4.3 | 0.9 | 26.4 | 63.7 | 115.7 | 193.6 | 369.9 |
| 4.3 to 5.1 | 1.4 | 28.5 | 70.2 | 134.1 | 216.2 | 354.0 |
| 5.1 to 6.0 | 2.3 | 40.0 | 107.9 | 202.1 | 285.5 | 417.3 |
| 6.0 to 6.8 | 3.9 | 67.9 | 179.5 | 337.3 | 482.5 | 619.5 |
| 6.8 to 7.7 | 3.8 | 53.7 | 146.2 | 278.4 | 406.6 | 498.2 |
| 7.7 to 8.5 | 3.6 | 53.3 | 134.9 | 248.2 | 401.2 | 441.3 |
| 8.5 to 9.4 | 4.4 | 62.3 | 160.4 | 301.8 | 474.8 | 484.3 |
| 9.4 to 10.2 | 4.0 | 54.8 | 149.3 | 267.7 | 402.4 | 399.0 |
| 10.2 to 11.1 | 4.9 | 60.9 | 171.1 | 297.6 | 463.8 | 426.0 |
| 11.1 to 11.9 | 4.5 | 55.0 | 151.8 | 267.0 | 407.4 | 366.0 |
| 11.9 to 12.8 | 5.0 | 57.0 | 147.6 | 267.8 | 396.6 | 343.8 |
| 12.8 to 13.6 | 4.2 | 43.4 | 113.7 | 210.6 | 316.0 | 263.2 |
| 13.6 to 14.5 | 4.8 | 45.0 | 110.6 | 200.8 | 323.5 | 247.5 |
| 14.5 to 15.3 | 4.8 | 41.9 | 105.4 | 198.8 | 292.0 | 224.3 |
| 15.3 to 16.2 | 3.1 | 27.3 | 69.3 | 131.0 | 202.5 | 150.7 |
| 16.2 to 17.0 | 3.3 | 24.3 | 62.6 | 121.1 | 182.0 | 129.6 |
| 17.0 to 17.9 | 3.5 | 25.8 | 64.5 | 124.2 | 183.8 | 129.3 |
| 17.9 to 18.7 | 3.9 | 24.1 | 62.4 | 118.6 | 174.2 | 118.7 |
| 18.7 to 19.6 | 4.0 | 23.5 | 63.6 | 119.1 | 183.7 | 119.4 |
| 19.6 to 20.4 | 4.3 | 23.6 | 58.7 | 110.0 | 168.7 | 107.9 |
| 20.4 to 21.3 | 4.7 | 21.4 | 57.8 | 106.2 | 160.3 | 100.1 |
| 21.3 to 22.1 | 4.4 | 20.0 | 52.7 | 100.5 | 153.7 | 91.4 |
| 22.1 to 23.0 | 3.4 | 14.4 | 37.2 | 70.3 | 113.8 | 63.2 |
| 23.0 to 23.8 | 4.4 | 18.1 | 46.9 | 85.6 | 134.5 | 74.8 |
| 23.8 to 24.7 | 4.2 | 13.9 | 37.7 | 68.4 | 113.6 | 59.7 |
| 24.7 to 25.5 | 4.3 | 15.8 | 41.0 | 79.1 | 125.2 | 70.5 |
| 25.5 to 26.4 | 4.1 | 14.8 | 39.3 | 72.0 | 113.2 | 62.0 |
| 26.4 to 27.2 | 1.8 | 6.3 | 15.8 | 28.6 | 46.9 | 26.9 |
| 27.2 to 28.1 | 2.7 | 9.1 | 25.4 | 46.4 | 75.6 | 43.6 |
| 28.1 to 29.0 | 2.4 | 8.3 | 23.0 | 40.5 | 63.6 | 37.7 |
| 29.8 to 30.7 | 0.2 | 1.2 | 2.8 | 4.4 | 6.8 | 4.3 |
| 30.7 to 31.5 | 0.8 | 2.8 | 7.6 | 14.8 | 22.5 | 13.3 |
| 31.5 to 32.4 | 0.3 | 1.5 | 4.0 | 5.9 | 10.4 | 6.2 |
| 32.4 to 33.2 | 0.6 | 2.1 | 6.2 | 11.9 | 20.7 | 11.4 |

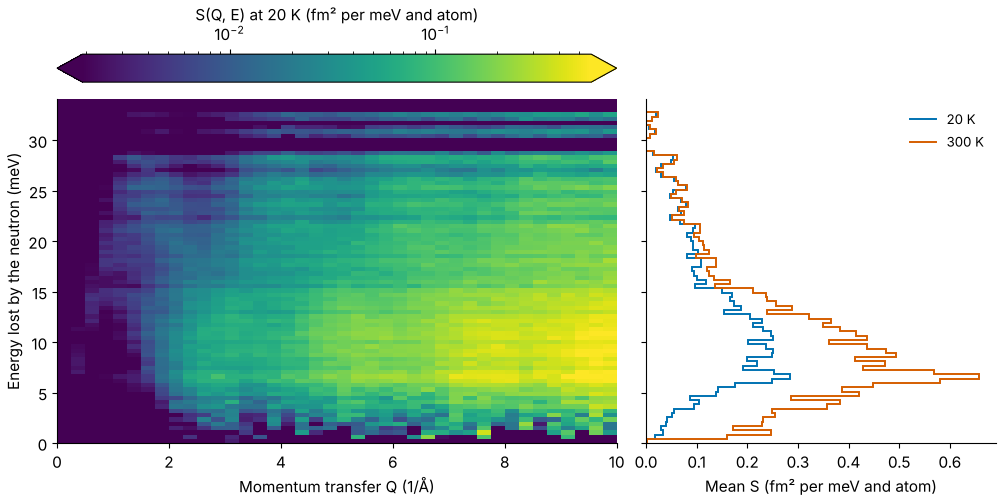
The coherent one-phonon scattering by a powder of F2 at 20 K (left, on a logarithmic scale), and its mean over Q from 2 to 10 1/Å at two temperatures (right). The speckle comes from sampling 100 vectors in each shell of Q.

These are the peaks of the mean spectrum at 20 K. A peak is a bin, 0.43 meV wide, that stands over three combined standard errors above the dip between it and any higher one. The search starts after the first bin that lies wholly above 0.1 THz, and at most the ten highest are listed.

| Energy (meV) | THz | S (fm² per meV and atom) | Standard error of S over ten batches of directions |
| --- | --- | --- | --- |
| 6.6 | 1.60 | 0.2850 | ±0.0055 |
| 7.9 | 1.90 | 0.2191 | ±0.0045 |
| 9.2 | 2.21 | 0.2505 | ±0.0026 |
| 10.4 | 2.52 | 0.2500 | ±0.0032 |
| 12.1 | 2.93 | 0.2290 | ±0.0040 |
| 13.4 | 3.24 | 0.1873 | ±0.0025 |
| 16.0 | 3.86 | 0.1182 | ±0.0020 |
| 18.1 | 4.38 | 0.1091 | ±0.0018 |
| 18.9 | 4.58 | 0.1017 | ±0.0016 |
| 21.5 | 5.20 | 0.0958 | ±0.0027 |

## Limits

The bars cover the sampling alone. Incoherent scattering, absorption, scattering by several phonons and the modes' widths are left out, as is which Q and E an instrument can reach.
